# The statistical mechanics of SbWS4F

The nominal charges in SbWS4F are Sb +3, W +6, S -2 and F -1. This works out the orderings within each of its polymorphs, which polymorph is lowest at each temperature, and whether it would split into other compounds. These energies come from a learned interatomic potential, not from DFT, and are for static structures at zero pressure. Heights are in meV per atom above the lowest state that the search found. A structure is given by its space group, its conventional cell in Å and degrees, and one atom of each site, with its Wyckoff position and fractional coordinates. Wave vectors and meshes refer to the primitive cell that was calculated, which isn't always the one printed. An atom's neighbours are those within 1.2 times the distance of its nearest, with each distance scaled by the two atoms' covalent radii, and any within the sum of those radii.

## Exchanges

The energy in eV to exchange two atoms and relax, from the cheapest to the dearest exchange tried:
In S1, in a cell of 42 atoms: F with S, 0.61 to 4.23; Sb with W, 6.87 to 7.47.
In S2, in a cell of 42 atoms: F with S, 0.76 to 3.97; Sb with W, 6.28 to 7.21.
In S3, in a cell of 42 atoms: F with S, 0.83 to 4.21; Sb with W, 6.83 to 7.87.
In S4, in a cell of 42 atoms: F with S, 0.82 to 4.19; Sb with W, 6.37 to 7.56.
In S5, in a cell of 42 atoms: F with S, 0.59 to 4.29; Sb with W, 6.58 to 7.52.
In S6, in a cell of 42 atoms: F with S, 0.87 to 4.22; Sb with W, 5.82 to 7.62.
In S7, in a cell of 42 atoms: F with S, 0.87 to 4.30; Sb with W, 5.72 to 7.54.
In S8, in a cell of 42 atoms: F with S, 0.99 to 4.02; Sb with W, 6.54 to 7.18.
In S9, in a cell of 42 atoms: F with S, 0.86 to 4.28; Sb with W, 5.94 to 7.19.
In S10, in a cell of 42 atoms: F with S, 0.50 to 4.15; Sb with W, 6.56 to 8.33.
In S11, in a cell of 42 atoms: F with S, 0.50 to 4.12; Sb with W, 6.52 to 8.30.
In S12, in a cell of 42 atoms: F with S, 1.03 to 4.18; Sb with W, 5.71 to 7.37.

## Competing phases

66 phases of these elements were relaxed in the same potential. They are known or predicted structures, some with an element swapped. The lowest mixture of them with the composition SbWS4F, by shares of the atoms, with formation energies in eV per atom:
0.1905 of SbF3 (Ama2), -2.3927
0.4286 of WS2 (P63/mmc), -0.8913
0.2381 of Sb2S3 (Pnma), -0.3139
0.1429 of S (Fddd), 0.0000
The mixture's formation energy is -0.9124 and that of the lowest state of SbWS4F is -0.8577 eV per atom, so the crystal lies 54.8 meV/atom above the mixture at 0 K, without zero-point energy. At 0 K in this potential, SbWS4F is unstable against decomposition into SbF3, WS2, Sb2S3 and S. A competing phase that the list lacks would raise that height.

Other phases, with the space group that each started in, its formation energy in eV per atom and its height in meV per atom above that mixture's plane:
WS2 (R3m) -0.890, +1
S (P2/c) 0.002, +2
S (P21) 0.003, +3
S (P212121) 0.007, +7
SbS2 (C2/m) -0.252, +10
SbF3 (Pnma) -2.383, +10
SbF3 (Pna21) -2.380, +13
SbS2 (P21) -0.245, +17
WS2 (P-3m1) -0.873, +18
Sb2S3 (C2/m) -0.276, +38
Sb2S3 (P-1) -0.275, +39
Sb2F7 (P21/m) -2.396, +56
Sb4F15 (Pca21) -2.388, +89
Sb11S18 (P1) -0.207, +91
Sb2S19F12 (P21/c) -1.004, +108
Sb11F43 (P21/c) -2.383, +108
Sb4S5 (P21/m) -0.239, +109
SbF4 (P21/c) -2.380, +120
Sb8S9 (P2/c) -0.237, +132
Sb7F29 (P21/c) -2.367, +145
SbS (P21/c) -0.221, +172
Sb8S9 (R-3m) -0.195, +175
SbS (C2/c) -0.212, +180
SbS (P-3m1) -0.180, +212
WSF4 (Pca21) -2.148, +250
SbF5 (I4/m) -2.298, +274
WF6 (Pnma) -2.619, +274
WF6 (R-3) -2.619, +274
SbF5 (C2/c) -2.294, +277
SbF5 (P-1) -2.294, +277
SbF5 (P21/c) -2.286, +285
Sb4S3 (R-3m) -0.147, +301
WF6 (Im-3m) -2.587, +305
Sb2SF14 (P21/c) -2.173, +331
SbSF9 (P21/c) -2.087, +380
WF5 (C2/m) -2.497, +389
WF5 (Pbcm) -2.491, +396
Sb2S (P-3m1) -0.111, +412
Sb8S3 (R-3m) -0.086, +484
Sb10S3 (R-3m) -0.070, +533
Sb16S3 (R-3m) -0.045, +616
SF6 (C2/m) -1.846, +664
SF6 (P-1) -1.846, +664
SF6 (P-3m1) -1.846, +665
SF6 (Im-3m) -1.840, +670
SF4 (P212121) -1.660, +683
SF4 (P212121) -1.659, +684
SbF6 (P212121) -1.904, +719
Sb (R-3m) 0.000, +785
Sb (Pmma) 0.044, +828
Sb (Pm-3m) 0.044, +828
Sb2F13 (P-1) -1.749, +894
W (Im-3m) 0.000, +2674
W (Pm-3n) 0.142, +2816
F2 (C2/c) 0.000, +2929
F2 (Cmce) 0.001, +2929
F2 (C2/m) 0.002, +2931
W (P1) 0.303, +2977
W (Fm-3m) 0.508, +3182

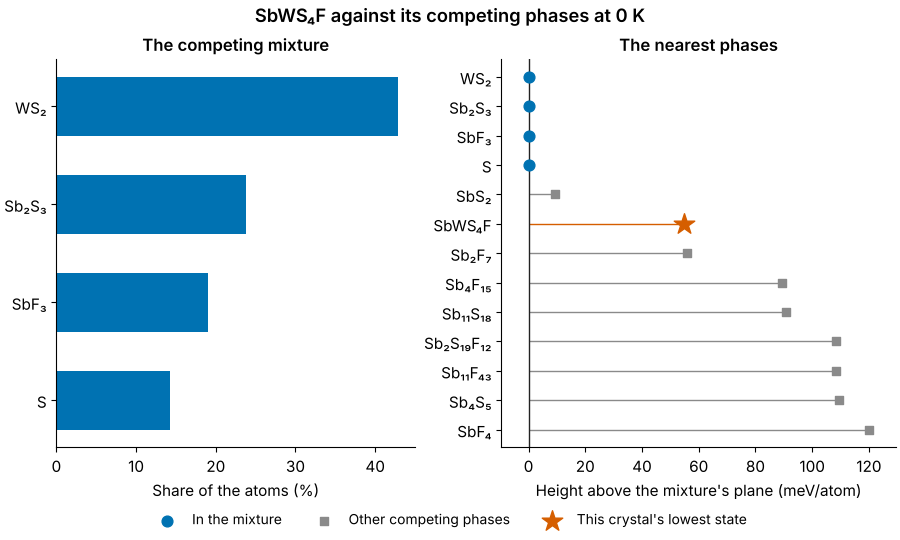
At 0 K the lowest state of SbWS4F lies 54.8 meV/atom above the lowest mixture of the competing phases that were tried, which by shares of the atoms is 43% WS2, 24% Sb2S3, 19% SbF3 and 14% S. On the right, the lowest form of each nearby phase is set against a plane through the mixture's energies.

## The polymorphs against temperature

A polymorph is one ordered structure, or one framework with all its orderings, and states of nearly the same structure count as one. Its free energy is its static energy, with the free energy of its own orderings if it has any, plus harmonic vibrations, which for a framework are interpolated between those of up to three orderings. The symmetry copies of a framework's lowest ordering don't count as entropy in it. Polymorphs don't mix: at each temperature the crystal takes the one of lowest free energy. The harmonic estimate flatters floppy frameworks, above all when hot, and knows nothing of melting. Orderings are worked out for only a few frameworks at most, so any other polymorph has no entropy of mixing, and its free energy is an upper bound.

The polymorphs in order of free energy at 300 K, with the space group (at a tolerance of its own, so it can differ from the other tables') and the volume in Å³/atom of the lowest state, and the energy in meV per atom above the products: static, and then the free energy at 100, 300, 600 and 900 K:
S1, P1, 21.61: +54.8; +54.6, +53.5, +55.2, +86.5
S2, P1, 21.44: +56.5; +56.0, +54.1, +54.5, +84.2
S8, P1, 21.46: +57.3; +56.7, +54.5, +54.4, +84.0
S13, P1, 21.71: +57.8; +57.1, +54.8, +54.5, +84.0
S7, P1, 21.77: +57.2; +56.8, +54.8, +55.2, +85.2
S6, P1, 21.76: +57.1; +56.8, +54.9, +55.3, +85.5
S12, P1, 21.74: +57.7; +57.2, +54.9, +54.9, +84.5
S4, P1, 21.54: +57.0; +56.7, +55.1, +56.1, +86.8
S3, P1, 21.53: +57.0; +56.6, +55.1, +56.1, +86.8
S27, P1, 21.72: +58.5; +57.8, +55.3, +55.0, +84.4
S16, P1, 21.43: +57.9; +57.4, +55.4, +55.8, +85.8
S35, P1, 22.25: +58.9; +58.2, +55.4, +54.6, +83.6
S17, P1, 21.44: +57.9; +57.4, +55.4, +55.8, +85.9
S10, P1, 21.64: +57.6; +57.3, +55.6, +56.5, +87.0
S11, P1, 21.64: +57.6; +57.3, +55.7, +56.5, +87.1
S5, P1, 21.86: +57.1; +57.0, +55.7, +57.1, +88.2
S52, P1, 22.59: +59.9; +59.1, +56.2, +55.4, +84.2
S49, P1, 22.59: +59.8; +59.0, +56.3, +55.5, +84.4
S51, P1, 22.59: +59.9; +59.1, +56.3, +55.4, +84.3
S53, P1, 22.59: +59.9; +59.2, +56.4, +55.7, +84.6
S88, C2, 23.17: +61.4; +60.6, +57.7, +56.7, +85.4
S161, P1, 22.72: +64.7; +63.6, +60.1, +58.3, +86.2

Would SbWS4F split into other compounds? At each temperature in K, its lowest polymorph, that polymorph's free energy in meV per atom above the products', so that it splits where this is positive, and the reaction:
0 (static): S1, +54.8; 3 SbWS4F → SbF3 + 3 WS2 + Sb2S3 + 3 S
100: S1, +54.6; 3 SbWS4F → SbF3 + 3 WS2 + Sb2S3 + 3 S
200: S1, +54.1; 3 SbWS4F → SbF3 + 3 WS2 + Sb2S3 + 3 S
300: S1, +53.5; 3 SbWS4F → SbF3 + 3 WS2 + Sb2S3 + 3 S
450: S2, +52.7; 3 SbWS4F → SbF3 + 3 WS2 + Sb2S3 + 3 S
600: S8, +54.4; 24 SbWS4F → 24 WS2 + 8 Sb2S3 + 8 SbF3 (gas) + 3 S8 (gas)
750: S35, +69.3; 24 SbWS4F → 24 WS2 + 8 Sb2S3 + 8 SbF3 (gas) + 3 S8 (gas)
900: S35, +83.6; 24 SbWS4F → 24 WS2 + 8 Sb2S3 + 8 SbF3 (gas) + 3 S8 (gas)

In this potential, at 100, 200, 300 and 450 K SbWS4F is unstable, and would split into S, Sb2S3, SbF3 and WS2; at 600, 750 and 900 K it is unstable, and would split into Sb2S3, WS2, S8 gas and SbF3 gas. The products are the lowest mixture of the competing phases at each temperature, as ordered harmonic solids or ideal gases at 1 bar. There are no liquids, so a temperature at which a gas appears is rough. They form no solid solutions, which flatters a hot crystal. Nothing here says how fast it would split. SbF3 had over 1% of imaginary modes in a small supercell, which were counted as real, so the products' free energy is rough.

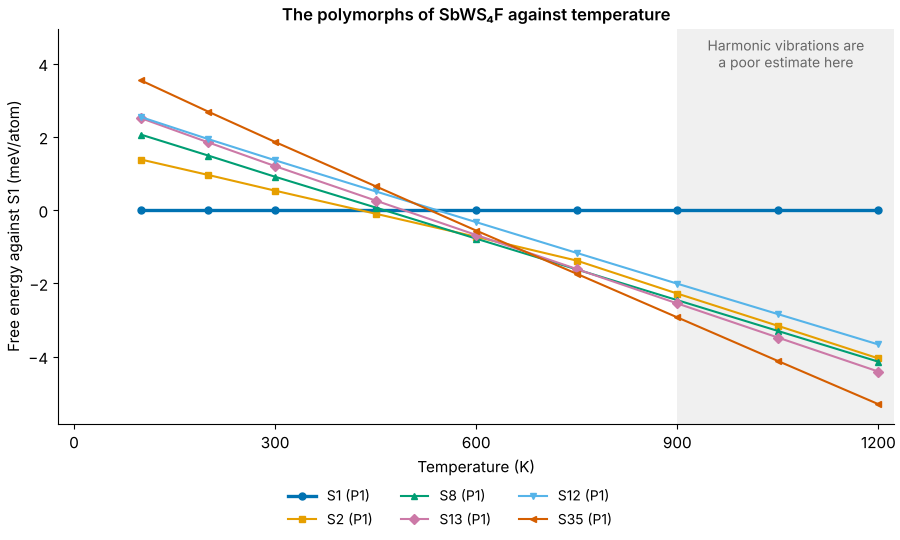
The free energies of the 6 polymorphs that come nearest to the lowest at some temperature up to 900 K, each with harmonic vibrations and any orderings of its own. The lowest is S1 from 100 to 300 K, S2 at 450 K, S8 at 600 K and S35 from 750 to 900 K. The next is S2 at 300 K, 0.5 meV/atom higher, and S13 at 900 K, 0.4 meV/atom higher.

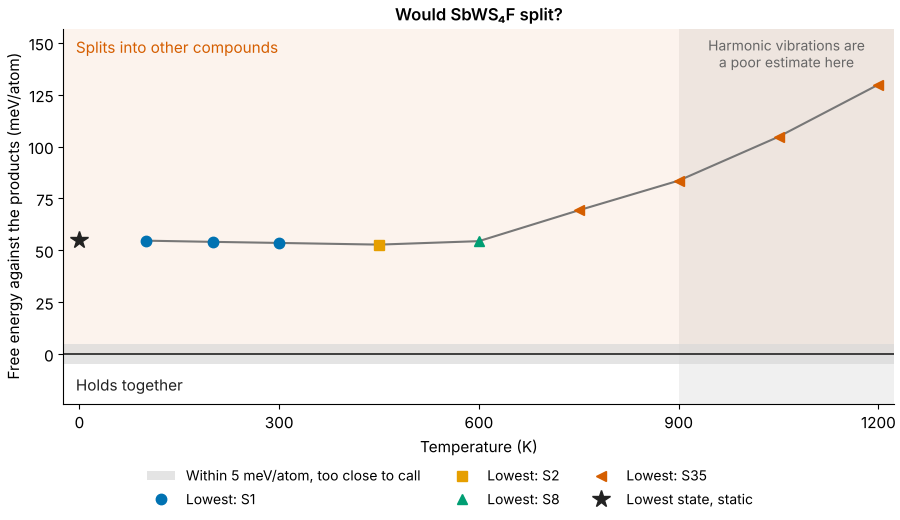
The free energy of the lowest polymorph against the lowest products at each temperature, in the learned potential with harmonic vibrations on both sides. It lies at +53.5 meV/atom at 300 K and +83.6 at 900 K. The products are S, Sb2S3, SbF3 and WS2 at 300 K, and Sb2S3, WS2, S8 gas and SbF3 gas at 900 K. By 1200 K they are Sb2S3, WS2, S2 gas and SbF3 gas. They form no solid solutions, and nothing is allowed to melt.
